# Thermal conductivity of the lattice: La2Cr5O18, polymorph S2

The DFT runs are in VASP (r²SCAN+rVV10).

The nominal charges in La2Cr5O18 are La +3, Cr +6 and O -2.

The phonons here are calculated in the learned interatomic potential that was used for the structure search.

Phonons carry heat in two ways. Each mode travels as a particle until it is scattered, which gives κ = Σ c·v·v·τ/V from its heat capacity c, group velocity v and lifetime τ. Where branches lie closer together than their widths, heat also passes between them like a wave. That second part, the coherence, comes from the terms of the Green–Kubo formula that join two different branches at one wave vector, each weighted by a Lorentzian of their difference in frequency with the sum of their widths. It is negligible in simple crystals, but its share grows with temperature, and it can dominate in large or soft cells. Both need the modes' widths, and so the cubic part of the energy.

## Polymorph S2

The structure (25 atoms in the primitive cell) is at rest in the potential, and its harmonic constants come from a supercell of 2925 atoms.

### How anharmonic it is

Six supercells were drawn at each temperature from the harmonic phonons' own distribution of displacements, with zero-point motion and without modes under 0.3 THz. The measure is the rms of the force that the harmonic constants miss, over the rms of the whole force. The test's supercell is smaller than the phonons', and has harmonic constants of its own. Perturbation theory is taken here to be rough where that passes 0.4.

| T (K) | All atoms | O | Cr | La |
| --- | --- | --- | --- | --- |
| 100 | 0.180 | 0.187 | 0.172 | 0.216 |
| 300 | 0.307 | 0.358 | 0.244 | 0.356 |
| 600 | 0.477 | 0.546 | 0.367 | 0.510 |

### Third-order force constants

Each atom of the primitive cell was moved by ±0.03 Å along each axis, together with each atom within 5.44 Å of it, in a supercell of 150 atoms. That took 41,292 supercells. From the force F on a third atom, Φ = −[F(+,+) − F(+,−) − F(−,+) + F(−,−)]/(4h²), where h is the step. The constants were kept for the 25,707 ordered sets of three atoms, the first in the primitive cell, that all lie within that range of one another. They should not depend on the order of the three, and averaging over the orders changed them by 0.19%. They should also sum to zero over any one atom, since moving the whole crystal costs nothing. The cut-off breaks that rule slightly, and restoring it changed them by 0.69%.

### Widths

A mode decays into two others, or merges with one, at a rate given by the golden rule, and its width is that rate over 2π. The sum runs over a mesh of 216 wave vectors, of which 74 are distinct, with tetrahedra for the conservation of energy. Natural isotopes add a width that doesn't depend on temperature. Widths here are full widths in THz, and a lifetime is τ = 1/(2π × width). These are the optical modes at Γ. The rule fails for a mode that is wider than its frequency, and overstates the isotopes' width in a flat branch. No separate long-range electric term is added to the phonons, so the splitting of longitudinal from transverse optical modes is missing at Γ and rough near it.

| Mode | THz | Width at 100 K | 300 K | 600 K | From isotopes | Lifetime at 300 K (ps) |
| --- | --- | --- | --- | --- | --- | --- |
| 4 | 1.23 | 0.0420 | 0.1432 | 0.2906 | 0.0000 | 1.11 |
| 5 | 1.30 | 0.0403 | 0.1352 | 0.2737 | 0.0000 | 1.18 |
| 6 | 1.76 | 0.0703 | 0.2333 | 0.4720 | 0.0000 | 0.682 |
| 7 | 2.35 | 0.0413 | 0.1420 | 0.2891 | 0.0001 | 1.12 |
| 8 | 2.57 | 0.0305 | 0.1052 | 0.2140 | 0.0000 | 1.51 |
| 9 | 2.68 | 0.0860 | 0.2758 | 0.5562 | 0.0001 | 0.577 |
| 10 | 2.70 | 0.0741 | 0.2482 | 0.5031 | 0.0000 | 0.641 |
| 11 | 2.90 | 0.0439 | 0.1614 | 0.3312 | 0.0000 | 0.986 |
| 12 | 3.06 | 0.0595 | 0.2011 | 0.4082 | 0.0002 | 0.791 |
| 13 | 3.09 | 0.1522 | 0.4748 | 0.9550 | 0.0001 | 0.335 |
| 14 | 3.34 | 0.0566 | 0.1944 | 0.3959 | 0.0001 | 0.818 |
| 15 | 3.63 | 0.0488 | 0.1588 | 0.3214 | 0.0001 | 1.00 |
| 16 | 3.67 | 0.0834 | 0.2645 | 0.5337 | 0.0002 | 0.601 |
| 17 | 3.88 | 0.0769 | 0.2489 | 0.5039 | 0.0002 | 0.639 |
| 18 | 4.06 | 0.1203 | 0.3762 | 0.7578 | 0.0001 | 0.423 |
| 19 | 4.09 | 0.0866 | 0.2817 | 0.5704 | 0.0002 | 0.565 |
| 20 | 4.17 | 0.1090 | 0.3445 | 0.6949 | 0.0001 | 0.462 |
| 21 | 4.27 | 0.1105 | 0.3426 | 0.6894 | 0.0003 | 0.464 |
| 22 | 4.35 | 0.0723 | 0.2351 | 0.4770 | 0.0000 | 0.677 |
| 23 | 4.84 | 0.1077 | 0.3456 | 0.6991 | 0.0001 | 0.460 |
| 24 | 4.89 | 0.1004 | 0.3134 | 0.6320 | 0.0001 | 0.508 |
| 25 | 4.90 | 0.0842 | 0.2692 | 0.5447 | 0.0000 | 0.591 |
| 26 | 5.21 | 0.0893 | 0.2797 | 0.5655 | 0.0000 | 0.569 |
| 27 | 5.60 | 0.1228 | 0.3867 | 0.7849 | 0.0004 | 0.411 |
| 28 | 5.67 | 0.1355 | 0.4205 | 0.8525 | 0.0003 | 0.378 |
| 29 | 6.10 | 0.1505 | 0.4638 | 0.9383 | 0.0000 | 0.343 |
| 30 | 7.05 | 0.0797 | 0.2461 | 0.4974 | 0.0021 | 0.641 |
| 31 | 7.16 | 0.0826 | 0.2430 | 0.4884 | 0.0034 | 0.646 |
| 32 | 7.32 | 0.1068 | 0.3038 | 0.6075 | 0.0010 | 0.522 |
| 33 | 7.32 | 0.0829 | 0.2376 | 0.4755 | 0.0028 | 0.662 |
| 34 | 7.79 | 0.1847 | 0.5145 | 1.0267 | 0.0012 | 0.309 |
| 35 | 7.96 | 0.1663 | 0.4593 | 0.9143 | 0.0012 | 0.346 |
| 36 | 8.74 | 0.1516 | 0.4251 | 0.8487 | 0.0000 | 0.374 |
| 37 | 9.67 | 0.0599 | 0.1552 | 0.3059 | 0.0294 | 0.862 |
| 38 | 10.15 | 0.0847 | 0.2054 | 0.4009 | 0.0015 | 0.769 |
| 39 | 10.26 | 0.0843 | 0.2051 | 0.4008 | 0.0044 | 0.760 |
| 40 | 10.42 | 0.0424 | 0.1151 | 0.2296 | 0.0001 | 1.38 |
| 41 | 10.78 | 0.0367 | 0.0906 | 0.1820 | 0.0015 | 1.73 |
| 42 | 10.84 | 0.0441 | 0.1064 | 0.2110 | 0.0021 | 1.47 |
| 43 | 10.91 | 0.0746 | 0.1759 | 0.3427 | 0.0020 | 0.894 |
| 44 | 11.01 | 0.0540 | 0.1263 | 0.2457 | 0.0019 | 1.24 |
| 45 | 11.05 | 0.0315 | 0.0787 | 0.1554 | 0.0016 | 1.98 |
| 46 | 11.09 | 0.0541 | 0.1252 | 0.2436 | 0.0031 | 1.24 |
| 47 | 11.18 | 0.0399 | 0.1188 | 0.2502 | 0.0058 | 1.28 |
| 48 | 11.20 | 0.0491 | 0.1162 | 0.2285 | 0.0047 | 1.32 |
| 49 | 11.40 | 0.0662 | 0.1595 | 0.3158 | 0.0027 | 0.981 |
| 50 | 11.51 | 0.0834 | 0.1891 | 0.3673 | 0.0024 | 0.831 |
| 51 | 11.57 | 0.0337 | 0.0771 | 0.1498 | 0.0017 | 2.02 |
| 52 | 11.67 | 0.0696 | 0.1564 | 0.3034 | 0.0030 | 0.998 |
| 53 | 11.76 | 0.0518 | 0.1320 | 0.2615 | 0.0053 | 1.16 |
| 54 | 11.87 | 0.0585 | 0.1532 | 0.3061 | 0.0039 | 1.01 |
| 55 | 13.25 | 0.1564 | 0.3297 | 0.6290 | 0.0004 | 0.482 |
| 56 | 16.79 | 0.0833 | 0.1809 | 0.3658 | 0.0000 | 0.880 |
| 57 | 17.21 | 0.0381 | 0.0974 | 0.2108 | 0.0916 | 0.842 |
| 58 | 23.29 | 0.0894 | 0.2002 | 0.3859 | 0.0248 | 0.708 |
| 59 | 23.32 | 0.0456 | 0.1443 | 0.3019 | 0.0058 | 1.06 |
| 60 | 24.45 | 0.1070 | 0.2551 | 0.5007 | 0.0047 | 0.613 |
| 61 | 25.76 | 0.7880 | 2.5657 | 5.2165 | 0.0000 | 0.0620 |
| 62 | 26.25 | 0.5427 | 1.5239 | 3.0107 | 0.0487 | 0.101 |
| 63 | 27.46 | 0.0309 | 0.0727 | 0.1406 | 0.0001 | 2.19 |
| 64 | 27.86 | 0.0457 | 0.0861 | 0.1584 | 0.0027 | 1.79 |
| 65 | 28.05 | 0.0452 | 0.0886 | 0.1645 | 0.0496 | 1.15 |
| 66 | 28.10 | 0.0734 | 0.1408 | 0.2597 | 0.0248 | 0.961 |
| 67 | 28.22 | 0.0311 | 0.0681 | 0.1292 | 0.0231 | 1.75 |
| 68 | 28.23 | 0.0304 | 0.0666 | 0.1266 | 0.0309 | 1.63 |
| 69 | 28.27 | 0.1468 | 0.2434 | 0.4302 | 0.0084 | 0.632 |
| 70 | 28.69 | 0.0356 | 0.0903 | 0.1759 | 0.0410 | 1.21 |
| 71 | 28.87 | 0.0157 | 0.0373 | 0.0717 | 0.0262 | 2.51 |
| 72 | 29.16 | 0.0208 | 0.0516 | 0.0995 | 0.0350 | 1.84 |
| 73 | 29.25 | 0.0458 | 0.1214 | 0.2370 | 0.0195 | 1.13 |
| 74 | 30.42 | 0.0306 | 0.0569 | 0.1020 | 0.1258 | 0.871 |
| 75 | 30.60 | 0.0413 | 0.0874 | 0.1617 | 0.0098 | 1.64 |

Over the whole mesh at 300 K, with the branches numbered by frequency and the means weighted by heat capacity:

| Branch | Mean THz | Heat capacity (kJ/(m³ K)) | Mean speed (km/s) | Mean width (THz) | Particle conductivity (mW/(m K)) |
| --- | --- | --- | --- | --- | --- |
| 1 | 0.87 | 33.6 | 2.059 | 0.1281 | 103.5 |
| 2 | 1.37 | 35.8 | 1.297 | 0.1048 | 96.0 |
| 3 | 1.63 | 35.8 | 1.107 | 0.1253 | 44.9 |
| 4 | 1.81 | 35.9 | 1.104 | 0.1393 | 29.5 |
| 5 | 1.96 | 35.9 | 1.017 | 0.1348 | 21.9 |
| 6 | 2.15 | 35.8 | 1.013 | 0.1434 | 23.4 |
| 7 | 2.35 | 35.7 | 0.810 | 0.1539 | 14.0 |
| 8 | 2.49 | 35.7 | 0.667 | 0.1549 | 7.2 |
| 9 | 2.66 | 35.6 | 0.741 | 0.1850 | 7.4 |
| 10 | 2.84 | 35.5 | 0.719 | 0.2090 | 7.1 |
| 11 | 2.98 | 35.5 | 0.689 | 0.2133 | 5.5 |
| 12 | 3.13 | 35.4 | 0.587 | 0.2240 | 4.3 |
| 13 | 3.26 | 35.4 | 0.621 | 0.2385 | 4.0 |
| 14 | 3.39 | 35.3 | 0.517 | 0.2564 | 2.7 |
| 15 | 3.53 | 35.2 | 0.535 | 0.2343 | 2.8 |
| 16 | 3.65 | 35.2 | 0.482 | 0.2294 | 2.9 |
| 17 | 3.80 | 35.1 | 0.501 | 0.2209 | 2.9 |
| 18 | 3.91 | 35.0 | 0.500 | 0.2275 | 2.5 |
| 19 | 4.07 | 34.9 | 0.526 | 0.2463 | 2.8 |
| 20 | 4.24 | 34.8 | 0.509 | 0.2871 | 2.2 |
| 21 | 4.42 | 34.7 | 0.635 | 0.2666 | 4.0 |
| 22 | 4.58 | 34.6 | 0.642 | 0.2964 | 3.3 |
| 23 | 4.78 | 34.4 | 0.516 | 0.3409 | 2.0 |
| 24 | 4.97 | 34.3 | 0.343 | 0.3334 | 0.8 |
| 25 | 5.09 | 34.2 | 0.310 | 0.3299 | 0.7 |
| 26 | 5.41 | 34.0 | 0.591 | 0.3534 | 2.5 |
| 27 | 5.68 | 33.8 | 0.498 | 0.3763 | 2.0 |
| 28 | 5.90 | 33.6 | 0.564 | 0.3899 | 1.8 |
| 29 | 6.35 | 33.2 | 0.888 | 0.4133 | 3.8 |
| 30 | 7.05 | 32.6 | 0.251 | 0.2603 | 0.6 |
| 31 | 7.18 | 32.4 | 0.156 | 0.2610 | 0.2 |
| 32 | 7.29 | 32.3 | 0.232 | 0.2621 | 0.5 |
| 33 | 7.41 | 32.2 | 0.294 | 0.2680 | 0.7 |
| 34 | 7.66 | 32.0 | 0.505 | 0.4313 | 1.3 |
| 35 | 7.95 | 31.7 | 0.822 | 0.4508 | 3.2 |
| 36 | 8.40 | 31.2 | 0.907 | 0.4107 | 4.0 |
| 37 | 9.67 | 29.7 | 0.086 | 0.1663 | 0.1 |
| 38 | 10.06 | 29.3 | 0.358 | 0.2267 | 1.0 |
| 39 | 10.30 | 29.0 | 0.281 | 0.1918 | 0.8 |
| 40 | 10.50 | 28.7 | 0.162 | 0.1368 | 0.4 |
| 41 | 10.63 | 28.6 | 0.277 | 0.1153 | 1.3 |
| 42 | 10.80 | 28.4 | 0.207 | 0.1396 | 0.5 |
| 43 | 10.89 | 28.3 | 0.260 | 0.1274 | 1.0 |
| 44 | 10.98 | 28.1 | 0.197 | 0.1253 | 0.6 |
| 45 | 11.07 | 28.0 | 0.213 | 0.1154 | 0.7 |
| 46 | 11.13 | 28.0 | 0.178 | 0.1229 | 0.5 |
| 47 | 11.19 | 27.9 | 0.158 | 0.1194 | 0.4 |
| 48 | 11.26 | 27.8 | 0.202 | 0.1209 | 0.6 |
| 49 | 11.37 | 27.7 | 0.214 | 0.1359 | 0.6 |
| 50 | 11.44 | 27.6 | 0.207 | 0.1265 | 0.6 |
| 51 | 11.55 | 27.4 | 0.214 | 0.1368 | 0.6 |
| 52 | 11.69 | 27.2 | 0.178 | 0.1565 | 0.4 |
| 53 | 11.77 | 27.1 | 0.274 | 0.1663 | 0.8 |
| 54 | 11.95 | 26.9 | 0.415 | 0.1859 | 1.6 |
| 55 | 13.59 | 24.7 | 0.673 | 0.3221 | 2.3 |
| 56 | 16.84 | 20.4 | 0.106 | 0.3265 | 0.1 |
| 57 | 17.20 | 19.9 | 0.055 | 0.4421 | 0.0 |
| 58 | 22.98 | 13.0 | 1.051 | 0.2094 | 6.0 |
| 59 | 23.63 | 12.3 | 1.023 | 0.1723 | 5.0 |
| 60 | 24.41 | 11.6 | 1.305 | 0.3279 | 5.6 |
| 61 | 25.85 | 10.2 | 0.115 | 1.6470 | 0.0 |
| 62 | 26.51 | 9.6 | 1.216 | 1.5705 | 2.8 |
| 63 | 27.54 | 8.8 | 0.190 | 0.1378 | 0.2 |
| 64 | 27.97 | 8.4 | 0.315 | 0.1700 | 0.4 |
| 65 | 28.05 | 8.4 | 0.281 | 0.1740 | 0.3 |
| 66 | 28.14 | 8.3 | 0.175 | 0.1873 | 0.1 |
| 67 | 28.30 | 8.2 | 0.410 | 0.1230 | 0.8 |
| 68 | 28.47 | 8.1 | 0.436 | 0.1075 | 1.0 |
| 69 | 28.63 | 7.9 | 0.428 | 0.1137 | 1.2 |
| 70 | 28.80 | 7.8 | 0.340 | 0.1173 | 0.6 |
| 71 | 28.96 | 7.7 | 0.283 | 0.1060 | 0.4 |
| 72 | 29.20 | 7.5 | 0.281 | 0.0919 | 0.4 |
| 73 | 30.10 | 6.9 | 1.034 | 0.1505 | 9.0 |
| 74 | 30.40 | 6.7 | 0.437 | 0.1538 | 0.8 |
| 75 | 30.77 | 6.5 | 0.767 | 0.1118 | 2.5 |

The heat capacity comes to 1.97 MJ/(m³ K), and the last column to 0.471 W/(m K). The mean mode moves at 0.54 km/s and has a width of 0.24 THz, against a mean spacing between branches of 31.17/75 = 0.42 THz. Weighted by the particle conductivity, the median speed is 1.89 km/s, the median lifetime 1.5 ps and the median mean free path 2.8 nm.

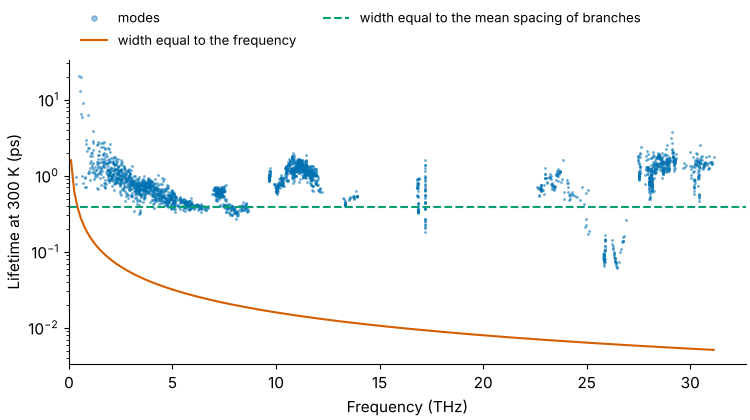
The lifetimes at 300 K of 2,500 modes of S2, picked at random from the mesh's distinct wave vectors. Modes below the dashed line overlap their neighbours, as do some above it where branches crowd. Below the solid line a mode would hardly oscillate, and none of those drawn lies there.

### The conductivity

Conductivities are in W/(m K). x, y and z are the Cartesian axes in which the conventional cell's unit vectors are a = (−1.000, 0.000, 0.000), b = (0.000, 1.000, 0.000), c = (0.382, 0.000, −0.924).

| T (K) | xx | yy | zz | yz | xz | xy | Mean as particles | Mean between branches | Mean in total | Width ÷ frequency, capped at 100%, mean by heat capacity |
| --- | --- | --- | --- | --- | --- | --- | --- | --- | --- | --- |
| 50 | 3.163 | 2.090 | 3.394 | 0.000 | −0.060 | 0.000 | 2.820 | 0.062 | 2.882 | 1.0% |
| 100 | 1.570 | 1.151 | 1.711 | 0.000 | −0.003 | 0.000 | 1.303 | 0.175 | 1.478 | 2.0% |
| 150 | 1.156 | 0.949 | 1.242 | 0.000 | 0.013 | 0.000 | 0.865 | 0.251 | 1.116 | 2.7% |
| 200 | 0.979 | 0.872 | 1.041 | 0.000 | 0.018 | 0.000 | 0.661 | 0.303 | 0.964 | 3.4% |
| 300 | 0.838 | 0.818 | 0.878 | 0.000 | 0.022 | 0.000 | 0.471 | 0.374 | 0.845 | 4.6% |
| 400 | 0.783 | 0.802 | 0.813 | 0.000 | 0.025 | 0.000 | 0.377 | 0.422 | 0.800 | 5.8% |
| 500 | 0.753 | 0.798 | 0.776 | 0.000 | 0.027 | 0.000 | 0.317 | 0.459 | 0.776 | 6.9% |
| 600 | 0.732 | 0.797 | 0.752 | 0.000 | 0.028 | 0.000 | 0.273 | 0.488 | 0.761 | 8.1% |
| 750 | 0.711 | 0.801 | 0.730 | 0.000 | 0.030 | 0.000 | 0.226 | 0.522 | 0.748 | 9.9% |
| 900 | 0.698 | 0.806 | 0.718 | 0.000 | 0.031 | 0.000 | 0.192 | 0.549 | 0.741 | 11.7% |

At 300 K the principal values are 0.818, 0.828 and 0.888, and the terms between branches give 44% of the mean. From 300 to 600 K the mean goes as T to the power −0.15, where particles with a classical heat capacity would give −1. The value at 50 K hangs on few modes, and is the least sure.

With the heat capacity C, the mean conductivity gives the diffusivity κ/C, which sets how fast a change of temperature spreads, and the effusivity √(κC), which sets how much heat a surface takes up.

| T (K) | κ (W/(m K)) | C (MJ/(m³ K)) | Diffusivity (mm²/s) | Effusivity (W √s/(m² K)) |
| --- | --- | --- | --- | --- |
| 100 | 1.48 | 1.00 | 1.47 | 1220 |
| 300 | 0.845 | 1.97 | 0.430 | 1290 |
| 600 | 0.761 | 2.43 | 0.313 | 1360 |

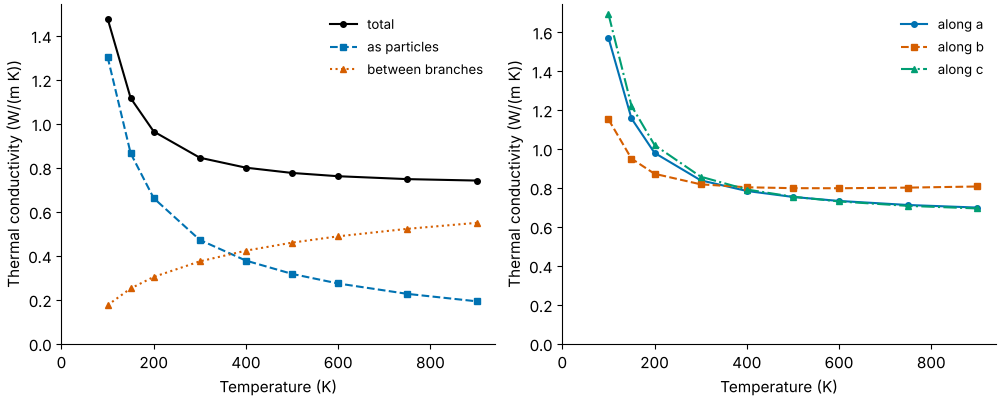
The lattice's thermal conductivity of S2, from the first run (on a mesh, with Lorentzian lines), as the mean over directions with its two parts (left), and in total along the conventional cell's axes (right).

### Which phonons carry it

| Frequency (THz) | Particle conductivity at 300 K (mW/(m K)) |
| --- | --- |
| 0.00 to 1.56 | 240.5 |
| 1.56 to 3.12 | 121.4 |
| 3.12 to 4.68 | 32.3 |
| 4.68 to 6.24 | 11.4 |
| 6.24 to 7.80 | 5.7 |
| 7.80 to 9.36 | 7.6 |
| 9.36 to 10.92 | 4.6 |
| 10.92 to 12.47 | 7.9 |
| 12.47 to 14.03 | 2.3 |
| 14.03 to 15.59 | 0.0 |
| 15.59 to 17.15 | 0.1 |
| 17.15 to 18.71 | 0.0 |
| 18.71 to 20.27 | 0.0 |
| 20.27 to 21.83 | 0.0 |
| 21.83 to 23.39 | 6.0 |
| 23.39 to 24.95 | 10.2 |
| 24.95 to 26.51 | 0.4 |
| 26.51 to 28.07 | 3.5 |
| 28.07 to 29.63 | 4.9 |
| 29.63 to 31.19 | 12.2 |

| Mean free path up to (nm) | Share of the particle conductivity |
| --- | --- |
| 0.12 | 0.2% |
| 0.24 | 1.9% |
| 0.48 | 9.6% |
| 0.96 | 21.1% |
| 1.9 | 37.1% |
| 3.9 | 57.3% |
| 7.7 | 70.5% |
| 15 | 83.2% |
| 31 | 94.0% |

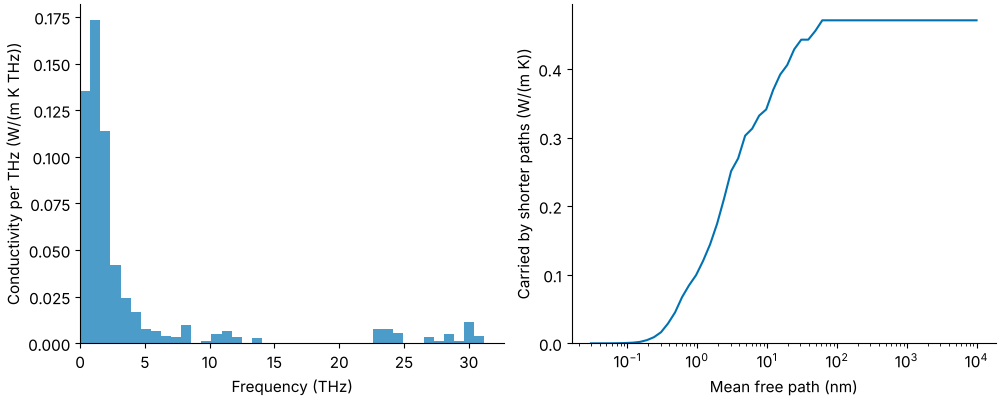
Which phonons of S2 carry the particle part of the conductivity at 300 K, by frequency (left) and accumulated over mean free path (right). Half of it comes from under 1.5 THz, and half from paths shorter than 2.8 nm.

Walls a distance L apart add a rate of about v/L to each mode. This is the mean conductivity with them, taking the terms between branches as unchanged, beside that of an isotopically pure crystal.

| T (K) | Large crystal | L = 10 nm | L = 30 nm | L = 100 nm | L = 1,000 nm | No isotopes |
| --- | --- | --- | --- | --- | --- | --- |
| 100 | 1.48 | 0.746 | 0.997 | 1.23 | 1.44 | 1.48 |
| 300 | 0.845 | 0.699 | 0.767 | 0.813 | 0.841 | 0.849 |
| 600 | 0.761 | 0.707 | 0.736 | 0.752 | 0.760 | 0.764 |

### Convergence

At 300 K, as means over directions in W/(m K):

| Run | Wave vectors | Range of the constants (Å) | As particles | Between branches | Total |
| --- | --- | --- | --- | --- | --- |
| Main | 216 | 5.44 | 0.471 | 0.374 | 0.845 |
| Coarser mesh | 126 | 5.44 | 0.432 | 0.375 | 0.807 |
| Coarser mesh and shorter range | 126 | 4.45 | 0.532 | 0.369 | 0.901 |

The bar below also uses the test against r²SCAN+rVV10 that was made for the thermal expansion, in which the potential's harmonic forces were 1.00 times DFT's, and its anharmonic ones 0.98 times.

The runs' differences give an error bar on the mean at 300 K. Where the finer mesh gives more, what a mesh misses is taken to go as its spacing. The particle part goes as the harmonic constants to the power 3.5, over the square of the cubic ones, and the coherence roughly as the root of the harmonic ones. Scaling each set to match DFT's forces gives the last two rows.

| Source | Arithmetic | Change (W/(m K)) |
| --- | --- | --- |
| Mesh, carried on to an endless one | (0.845 − 0.807)/(∛(216/126) − 1) | 0.193 |
| Range of the constants | 0.901 − 0.807 | 0.094 |
| The potential against DFT, in the particle part | 0.471 × (0.98²/1.00^3.5 − 1) | −0.019 |
| The potential against DFT, in the coherence | 0.374 × (1/√1.00 − 1) | 0.000 |

The root of the sum of their squares is 0.216 W/(m K).

A finite mesh misses the longest sound waves, and relaxation times treat collisions that keep the crystal momentum as if they resisted the flow. Both tend to make the value too low, and leaving out four-phonon scattering and defects makes it too high.

## The polymorph's values

At 300 K the mean is 0.84 ± 0.22 W/(m K). That bar is the mean's alone, and covers the mesh and the range of the third-order constants, and the potential's difference from DFT. It doesn't cover the harmonic supercell's size, four-phonon scattering, the shift of frequencies with temperature or defects, which may matter more.

At 300 K S2 conducts 0.838, 0.818 and 0.857 W/(m K) along its conventional axes a, b and c. Half of its particle part comes from mean free paths under 2.8 nm, and grains of 30 nm would bring the mean down to 0.767 W/(m K).

With the force constants interpolated between the supercell's own wave vectors, S2 has imaginary modes down to 0.64i THz, which are left out of any sum that meets them. At q = (0, 0, −1/2) in the conventional cell's reciprocal axes, interpolation gives 0.64i THz, and a supercell that holds that wave vector gives 0.60i THz. So the structure may distort when cold, and values that hang on the lowest modes are unsure. In S2 48% of the rms force at 600 K isn't harmonic, so its values at that temperature and above are rough. No separate long-range electric term is added to the phonons, so the splitting of longitudinal from transverse optical modes is missing at Γ and rough near it. The values are for a perfect crystal, and assume that the phase survives at each temperature.


